# Charges and bonding: RbXeF3, polymorph S2

The nominal charges in RbXeF3 are Rb +1, Xe +2 and F -1.

It is one ordered structure, in space group Pmmn.

Bader's analysis divides space at the surfaces across which the electron density has no gradient, so that each nucleus has a basin. The basins were found in the density of all electrons, rebuilt from the projector-augmented waves, with the weights of Yu and Trinkle in critic2. The smooth valence density was then added up in them, since a grid can't resolve the cusps at the nuclei.

The cell has 20 atoms, and these vectors in Å, which fix the axes x, y and z and all fractional coordinates: a₁ = (3.9044, 0.0000, 0.0000); a₂ = (0.0000, 6.8792, 0.0000); a₃ = (0.0000, 0.0000, 15.3377). The density is that of r²SCAN+rVV10 in VASP at 600 eV, on a 6×4×2 mesh of k-points, and is tabulated on a grid of 60×100×240 points.

```
       N       E                     dE             d eps       ncg     rms          rms(c)
DAV:   1    -0.221306410401E+03   -0.22131E+03   -0.43963E+00  6816   0.192E+01    0.276E+00
DAV:   2    -0.221205859645E+03    0.10055E+00   -0.12371E+00  7112   0.806E+00    0.774E+00
DAV:   3    -0.221201648901E+03    0.42107E-02   -0.75643E-02  7824   0.178E+00    0.488E+00
DAV:   4    -0.221172132420E+03    0.29516E-01   -0.38002E-02  7984   0.134E+00    0.169E+00
DAV:   5    -0.221138144408E+03    0.33988E-01   -0.57228E-02  7480   0.147E+00    0.200E+00
DAV:   6    -0.221133333779E+03    0.48106E-02   -0.15626E-02  6984   0.704E-01    0.210E+00
DAV:   7    -0.221128261359E+03    0.50724E-02   -0.42890E-03  7736   0.530E-01    0.692E-01
DAV:   8    -0.221126627159E+03    0.16342E-02   -0.43211E-03  7392   0.542E-01    0.385E-01
DAV:   9    -0.221126608237E+03    0.18922E-04   -0.13266E-03  6968   0.208E-01    0.158E-01
DAV:  10    -0.221126523218E+03    0.85019E-04   -0.26163E-04  7400   0.112E-01    0.137E-01
DAV:  11    -0.221126516816E+03    0.64024E-05   -0.25033E-04  7952   0.170E-01    0.291E-01
DAV:  12    -0.221126526819E+03   -0.10003E-04   -0.16852E-04  6616   0.773E-02    0.319E-02
DAV:  13    -0.221126533423E+03   -0.66043E-05   -0.56622E-05  4864   0.596E-02    0.356E-01
DAV:  14    -0.221126525596E+03    0.78273E-05   -0.32642E-05  4504   0.308E-02    0.682E-02
DAV:  15    -0.221126523392E+03    0.22034E-05   -0.69191E-06  3200   0.187E-02
   1 F= -.22112652E+03 E0= -.22112652E+03  d E =-.392471E-19
```

This is critic2's table, with the atoms in order of atomic number. Volumes are in bohr³, each of 0.14818 Å³. The last column has the valence electrons in each basin, and the columns cp, ncp and mult, which label the sites, aren't used. Nor are Pop and Lap, the sums of the whole density and its Laplacian, which the cusps spoil.

```
* Integrated atomic properties
# Integrable properties 1 to 4
# Id   cp   ncp   Name  Z   mult     Volume            Pop             Lap          electrons
  1    1    1      F    9   --   1.00640953E+02  9.67727426E+00 -9.46866779E-01  7.61480152E+00
  2    2    2      F    9   --   9.93841027E+01  9.63205977E+00 -4.00320470E+01  7.61935408E+00
  3    3    3      F    9   --   1.16449363E+02  1.00738097E+01 -3.48440031E-01  7.86180837E+00
  4    4    2      F    9   --   9.93841027E+01  9.63205977E+00 -4.00320470E+01  7.61935408E+00
  5    5    2      F    9   --   9.93841027E+01  9.63205977E+00 -4.00320470E+01  7.61935408E+00
  6    6    3      F    9   --   1.16449363E+02  1.00738097E+01 -3.48440062E-01  7.86180837E+00
  7    7    1      F    9   --   1.00640953E+02  9.67727426E+00 -9.46866779E-01  7.61480152E+00
  8    8    2      F    9   --   9.93841027E+01  9.63205977E+00 -4.00320470E+01  7.61935408E+00
  9    9    1      F    9   --   1.00640953E+02  9.67727426E+00 -9.46866778E-01  7.61480152E+00
  10   10   3      F    9   --   1.16449363E+02  1.00738097E+01 -3.48440005E-01  7.86180837E+00
  11   11   3      F    9   --   1.16449363E+02  1.00738097E+01 -3.48440025E-01  7.86180837E+00
  12   12   1      F    9   --   1.00640953E+02  9.67727426E+00 -9.46866778E-01  7.61480152E+00
  13   13   4      Rb   37  --   1.71827601E+02  3.53131960E+01 -2.97369797E+00  8.10798255E+00
  14   14   5      Rb   37  --   1.74879481E+02  5.09809419E+01  1.98023836E+00  8.12576077E+00
  15   15   5      Rb   37  --   1.74879481E+02  5.09809419E+01  1.98023823E+00  8.12576077E+00
  16   16   4      Rb   37  --   1.71827601E+02  3.53131960E+01 -2.97369797E+00  8.10798255E+00
  17   17   6      Xe   54  --   1.95969706E+02  5.45098793E+01  4.84988875E+00  6.77047414E+00
  18   18   7      Xe   54  --   2.14404026E+02  2.46029941E+02  7.87982787E+01  6.80385608E+00
  19   19   7      Xe   54  --   2.14404026E+02  2.46029941E+02  7.87982785E+01  6.80385608E+00
  20   20   6      Xe   54  --   1.95969706E+02  5.45098793E+01  4.84988854E+00  6.77047414E+00
------------------------------------------------------------------------------------------------
  Sum                            2.78005930E+03  8.91200490E+02 -1.15073284E-10  1.52000003E+02
```

critic2 took 3.3 s, reading the grids included, with 16 threads (AMD EPYC).

The basins hold 152.000 of the cell's 152 valence electrons, and fill 411.96 of its 411.96 Å³. An atom's charge is the valence count that the calculation gives it, less the electrons N in its basin. Its radius is that of a sphere of the basin's volume.

| Site | Atoms | Fractional position | Valence | N | Charge (e) | Volume (Å³) | Radius (Å) |
| --- | --- | --- | --- | --- | --- | --- | --- |
| Rb1 | 2 | 0.500 0.500 0.831 | 9 | 8.108 | +0.892 | 25.46 | 1.83 |
| Rb2 | 2 | 0.500 0.000 0.958 | 9 | 8.126 | +0.874 | 25.91 | 1.84 |
| Xe1 | 2 | 0.000 0.000 0.430 | 8 | 6.771 | +1.229 | 29.04 | 1.91 |
| Xe2 | 2 | 0.500 0.500 0.279 | 8 | 6.804 | +1.196 | 31.77 | 1.96 |
| F1 | 4 | 0.000 0.707 0.429 | 7 | 7.615 | -0.615 | 14.91 | 1.53 |
| F2 | 4 | 0.500 0.794 0.287 | 7 | 7.619 | -0.619 | 14.73 | 1.52 |
| F3 | 4 | 0.000 0.749 0.895 | 7 | 7.862 | -0.862 | 17.26 | 1.60 |

For an error bar the charges were found again in r²SCAN with lighter settings: 500 eV, a 3×2×1 mesh, a grid of 48×90×192 points and no rVV10.

```
* Integrated atomic properties
# Integrable properties 1 to 4
# Id   cp   ncp   Name  Z   mult     Volume            Pop             Lap          electrons
  1    1    1      F    9   --   1.00935765E+02  9.55710077E+00 -1.33876875E+00  7.61923112E+00
  2    2    2      F    9   --   9.97720464E+01  9.62722300E+00 -5.69960561E-01  7.62315304E+00
  3    3    3      F    9   --   1.16598726E+02  9.92750729E+00 -2.86991345E-01  7.86290113E+00
  4    4    2      F    9   --   9.97720464E+01  9.62722300E+00 -5.69960561E-01  7.62315304E+00
  5    5    2      F    9   --   9.97720464E+01  9.62722300E+00 -5.69960561E-01  7.62315304E+00
  6    6    3      F    9   --   1.16598726E+02  9.92750729E+00 -2.86991343E-01  7.86290113E+00
  7    7    1      F    9   --   1.00935765E+02  9.55710077E+00 -1.33876875E+00  7.61923112E+00
  8    8    2      F    9   --   9.97720464E+01  9.62722300E+00 -5.69960561E-01  7.62315304E+00
  9    9    1      F    9   --   1.00935765E+02  9.55710077E+00 -1.33876875E+00  7.61923112E+00
  10   10   3      F    9   --   1.16598726E+02  9.92750729E+00 -2.86991342E-01  7.86290113E+00
  11   11   3      F    9   --   1.16598726E+02  9.92750729E+00 -2.86991345E-01  7.86290113E+00
  12   12   1      F    9   --   1.00935765E+02  9.55710077E+00 -1.33876875E+00  7.61923112E+00
  13   13   4      Rb   37  --   1.72073420E+02  3.53475728E+01 -7.46040653E-02  8.10901710E+00
  14   14   5      Rb   37  --   1.74654295E+02  6.31989522E+01 -1.16508103E+00  8.12560143E+00
  15   15   5      Rb   37  --   1.74654295E+02  6.31989522E+01 -1.16508103E+00  8.12560143E+00
  16   16   4      Rb   37  --   1.72073420E+02  3.53475728E+01 -7.46040654E-02  8.10901710E+00
  17   17   6      Xe   54  --   1.95115973E+02  5.27230249E+01  2.20676952E+00  6.76106368E+00
  18   18   7      Xe   54  --   2.13572890E+02  5.26076884E+01  3.42435688E+00  6.79376573E+00
  19   19   7      Xe   54  --   2.13572890E+02  5.26076884E+01  3.42435687E+00  6.79376573E+00
  20   20   6      Xe   54  --   1.95115973E+02  5.27230249E+01  2.20676952E+00  6.76106368E+00
------------------------------------------------------------------------------------------------
  Sum                            2.78005930E+03  5.24201801E+02 -1.15005783E-11  1.52000037E+02
```

critic2 took 1.2 s, reading the grids included, with 16 threads (Intel(R) Xeon(R) Processor).

Then they were found with those settings in the hybrid HSE06.

```
       N       E                     dE             d eps       ncg     rms          rms(c)
DAV:   1    -0.791780708114E+02   -0.79178E+02   -0.29263E+00   840   0.934E+00    0.930E+00
DAV:   2    -0.792186826796E+02   -0.40612E-01   -0.23664E-01  1035   0.231E+00    0.878E+00
DAV:   3    -0.792165343273E+02    0.21484E-02   -0.12109E-02  1200   0.546E-01    0.621E+00
DAV:   4    -0.792140635602E+02    0.24708E-02   -0.24711E-03  1005   0.261E-01    0.455E+00
DAV:   5    -0.792129093579E+02    0.11542E-02   -0.71994E-04   600   0.147E-01    0.340E+00
DAV:   6    -0.792122780524E+02    0.63131E-03   -0.37275E-04   540   0.123E-01    0.254E+00
DAV:   7    -0.792119123691E+02    0.36568E-03   -0.28420E-04   540   0.141E-01    0.190E+00
DAV:   8    -0.792116996927E+02    0.21268E-03   -0.23136E-04   540   0.109E-01    0.141E+00
DAV:   9    -0.792115710252E+02    0.12867E-03   -0.15930E-04   540   0.978E-02    0.105E+00
DAV:  10    -0.792114897196E+02    0.81306E-04   -0.12512E-04   525   0.874E-02    0.780E-01
DAV:  11    -0.792114347038E+02    0.55016E-04   -0.96375E-05   525   0.769E-02    0.575E-01
DAV:  12    -0.792113957343E+02    0.38970E-04   -0.80523E-05   480   0.661E-02    0.420E-01
DAV:  13    -0.792113659215E+02    0.29813E-04   -0.63405E-05   450   0.625E-02    0.306E-01
DAV:  14    -0.792113422908E+02    0.23631E-04   -0.54436E-05   495   0.520E-02
   1 F= -.79211342E+02 E0= -.79211342E+02  d E =-.175537E-20
```

```
* Integrated atomic properties
# Integrable properties 1 to 4
# Id   cp   ncp   Name  Z   mult     Volume            Pop             Lap          electrons
  1    1    1      F    9   --   1.01658891E+02  9.57724775E+00 -1.50673655E+00  7.63973497E+00
  2    2    2      F    9   --   1.00296880E+02  9.64395621E+00 -7.67916219E-01  7.63995046E+00
  3    3    3      F    9   --   1.16746652E+02  9.94155338E+00 -2.39464860E-01  7.87567550E+00
  4    4    2      F    9   --   1.00296901E+02  9.64395504E+00 -7.67917878E-01  7.63995033E+00
  5    5    2      F    9   --   1.00296894E+02  9.64395498E+00 -7.67918892E-01  7.63995034E+00
  6    6    3      F    9   --   1.16746679E+02  9.94155318E+00 -2.39347706E-01  7.87567492E+00
  7    7    1      F    9   --   1.01658890E+02  9.57724772E+00 -1.50673767E+00  7.63973498E+00
  8    8    2      F    9   --   1.00296877E+02  9.64395632E+00 -7.67918035E-01  7.63995046E+00
  9    9    1      F    9   --   1.01658874E+02  9.57724768E+00 -1.50673741E+00  7.63973485E+00
  10   10   3      F    9   --   1.16746604E+02  9.94155413E+00 -2.39391333E-01  7.87567381E+00
  11   11   3      F    9   --   1.16746595E+02  9.94155380E+00 -2.39407437E-01  7.87567452E+00
  12   12   1      F    9   --   1.01658874E+02  9.57724773E+00 -1.50673804E+00  7.63973485E+00
  13   13   4      Rb   37  --   1.72223887E+02  3.53417006E+01 -8.07366146E-02  8.10252332E+00
  14   14   5      Rb   37  --   1.74702439E+02  6.31933751E+01 -1.11351129E+00  8.11832255E+00
  15   15   5      Rb   37  --   1.74702464E+02  6.31933136E+01 -1.11352165E+00  8.11832272E+00
  16   16   4      Rb   37  --   1.72223945E+02  3.53417146E+01 -8.07498138E-02  8.10252351E+00
  17   17   6      Xe   54  --   1.93708323E+02  5.26816631E+01  2.55673912E+00  6.72175997E+00
  18   18   7      Xe   54  --   2.11990180E+02  5.25593718E+01  3.66564422E+00  6.74669285E+00
  19   19   7      Xe   54  --   2.11990154E+02  5.25593738E+01  3.66563010E+00  6.74669242E+00
  20   20   6      Xe   54  --   1.93708299E+02  5.26816633E+01  2.55673796E+00  6.72175971E+00
------------------------------------------------------------------------------------------------
  Sum                            2.78005930E+03  5.24203204E+02 -3.43369777E-12  1.52000037E+02
```

The error bar is the root of the sum of the squares of the two changes in each element's mean. It covers the settings and the choice between these two functionals, and not the choice of how to divide space.

| Element | First run (e) | Lighter settings (e) | HSE06 (e) | ± |
| --- | --- | --- | --- | --- |
| Rb | +0.883 | +0.883 | +0.890 | 0.007 |
| Xe | +1.213 | +1.223 | +1.266 | 0.044 |
| F | -0.699 | -0.702 | -0.718 | 0.017 |

Hirshfeld's rule divides space otherwise. It shares the density at each point among the atoms in proportion to their free, neutral densities, and usually gives smaller charges. Here it was applied to the smooth valence density of the first run.

```
* Integrated atomic properties
# Integrable properties 1 to 4
# Id   cp   ncp   Name  Z   mult     Volume            Pop             Lap          electrons
  1    1    1      F    9   --   7.87810641E+01  9.31004561E+00 -1.56054059E+00  7.24098922E+00
  2    2    2      F    9   --   7.38031224E+01  9.21871366E+00 -1.77016708E+00  7.19979058E+00
  3    3    3      F    9   --   7.50837435E+01  9.63816577E+00 -1.76236431E+00  7.42596301E+00
  4    4    2      F    9   --   7.38031224E+01  9.21871366E+00 -1.77016708E+00  7.19979058E+00
  5    5    2      F    9   --   7.38031224E+01  9.21871366E+00 -1.77016708E+00  7.19979058E+00
  6    6    3      F    9   --   7.50837435E+01  9.63816577E+00 -1.76236431E+00  7.42596301E+00
  7    7    1      F    9   --   7.87810641E+01  9.31004561E+00 -1.56054059E+00  7.24098922E+00
  8    8    2      F    9   --   7.38031224E+01  9.21871366E+00 -1.77016708E+00  7.19979058E+00
  9    9    1      F    9   --   7.87810641E+01  9.31004561E+00 -1.56054059E+00  7.24098922E+00
  10   10   3      F    9   --   7.50837435E+01  9.63816577E+00 -1.76236431E+00  7.42596301E+00
  11   11   3      F    9   --   7.50837435E+01  9.63816577E+00 -1.76236431E+00  7.42596301E+00
  12   12   1      F    9   --   7.87810641E+01  9.31004561E+00 -1.56054059E+00  7.24098922E+00
  13   13   4      Rb   37  --   2.36022515E+02  3.59492887E+01  2.67643246E+00  8.73763638E+00
  14   14   5      Rb   37  --   2.31886002E+02  5.15425507E+01  2.26551945E+00  8.68432416E+00
  15   15   5      Rb   37  --   2.31886002E+02  5.15425507E+01  2.26551945E+00  8.68432416E+00
  16   16   4      Rb   37  --   2.36022515E+02  3.59492887E+01  2.67643246E+00  8.73763638E+00
  17   17   6      Xe   54  --   2.32869130E+02  5.51930368E+01  2.94746201E+00  7.46897325E+00
  18   18   7      Xe   54  --   2.33916146E+02  2.46581519E+02  2.29673004E+00  7.37558208E+00
  19   19   7      Xe   54  --   2.33916146E+02  2.46581519E+02  2.29673004E+00  7.37558208E+00
  20   20   6      Xe   54  --   2.32869130E+02  5.51930368E+01  2.94746201E+00  7.46897325E+00
------------------------------------------------------------------------------------------------
  Sum                            2.78005930E+03  8.91200490E+02  2.91753155E-09  1.52000003E+02
```

critic2 took 9.5 s, reading the grids included, with 16 threads (AMD EPYC).

| Element | Valence | Mean N | Hirshfeld charge (e) | Bader charge (e) |
| --- | --- | --- | --- | --- |
| Rb | 9 | 8.711 | +0.289 | +0.883 |
| Xe | 8 | 7.422 | +0.578 | +1.213 |
| F | 7 | 7.289 | -0.289 | -0.699 |

The nominal charges are oxidation states that were assumed with the composition, and not calculated, so they need not be this structure's. Against them the mean Bader charges are Rb +0.88 for +1 (88%), Xe +1.21 for +2 (61%) and F -0.70 for -1 (70%).

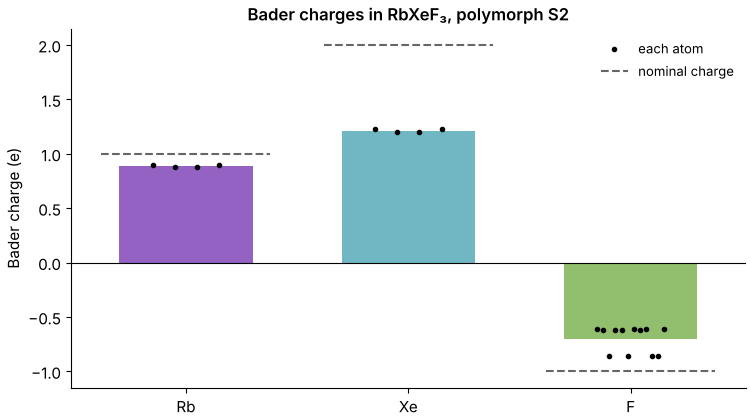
The Bader charge of each atom (dots) and each element's mean (bars), with the assumed nominal charges (dashed).

Neighbours are pairs with no third atom in the sphere that they span, and within 1.2 times either atom's nearest distance, with each distance scaled by the two covalent radii. A contact with under a fifth of the density of the densest one between the same elements is left out, as is one whose line dips twice. Along each pair's straight line the density of all electrons was interpolated, and its least value found. That lies close to the bond critical point of an unbent bond. It is low where closed shells touch, and higher where electrons are shared. Its place divides the distance into two radii.

| Pair | Distance (Å) | In the cell | Least density (e/Å³) | First radius (Å) | Second radius (Å) |
| --- | --- | --- | --- | --- | --- |
| Xe1–F1 | 2.016 | 4 | 0.820 | 1.05 | 0.97 |
| Xe2–F2 | 2.027 | 4 | 0.801 | 1.05 | 0.97 |
| Rb1–F3 | 2.776 | 8 | 0.122 | 1.47 | 1.30 |
| Rb2–F3 | 2.777 | 8 | 0.121 | 1.47 | 1.31 |
| Rb2–F3 | 2.831 | 4 | 0.108 | 1.50 | 1.33 |
| Rb1–F2 | 3.023 | 8 | 0.063 | 1.63 | 1.39 |
| Rb1–Rb2 | 3.780 | 4 | 0.024 | 1.89 | 1.89 |
| Rb1–Rb1 | 3.904 | 2 | 0.022 | 1.95 | 1.95 |
| Rb2–Rb2 | 3.904 | 2 | 0.022 | 1.95 | 1.95 |
| Rb1–Xe1 | 4.014 | 2 | 0.025 | 1.89 | 2.13 |
| Rb2–Xe2 | 4.126 | 4 | 0.021 | 1.94 | 2.19 |

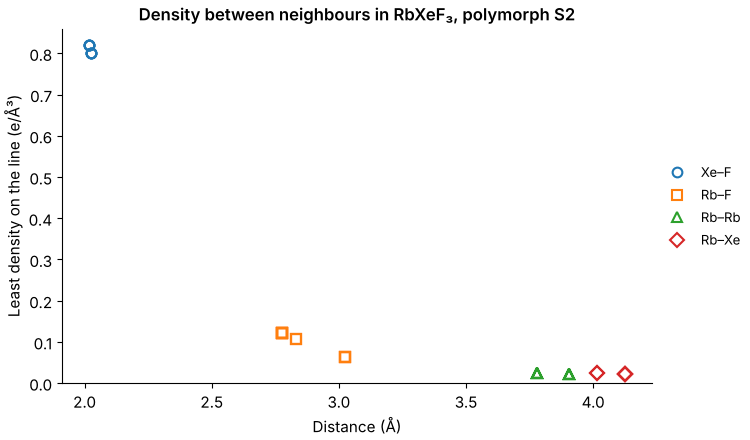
The least electron density on the straight line between each pair of neighbours, against their distance.

This is the density in e/Å³ along the densest contact of each pair of elements, against the share of the way from the first atom to the second.

| Share | Xe–F, 2.02 Å | Rb–F, 2.78 Å | Rb–Rb, 3.78 Å | Rb–Xe, 4.01 Å |
| --- | --- | --- | --- | --- |
| 0.15 | 43.9 | 10.8 | 3.31 | 2.85 |
| 0.20 | 26 | 3.49 | 1.66 | 1.4 |
| 0.25 | 11.2 | 2.06 | 0.781 | 0.612 |
| 0.30 | 4.58 | 1.23 | 0.333 | 0.246 |
| 0.35 | 2.16 | 0.686 | 0.138 | 0.0977 |
| 0.40 | 1.29 | 0.37 | 0.0597 | 0.0422 |
| 0.45 | 0.95 | 0.206 | 0.031 | 0.0259 |
| 0.50 | 0.83 | 0.134 | 0.0242 | 0.029 |
| 0.55 | 0.844 | 0.124 | 0.0318 | 0.0505 |
| 0.60 | 1 | 0.172 | 0.0617 | 0.103 |
| 0.65 | 1.38 | 0.298 | 0.142 | 0.213 |
| 0.70 | 2.08 | 0.578 | 0.339 | 0.433 |
| 0.75 | 3.31 | 1.21 | 0.788 | 0.831 |
| 0.80 | 5.36 | 2.59 | 1.67 | 1.57 |
| 0.85 | 8.31 | 5.5 | 3.31 | 4.79 |

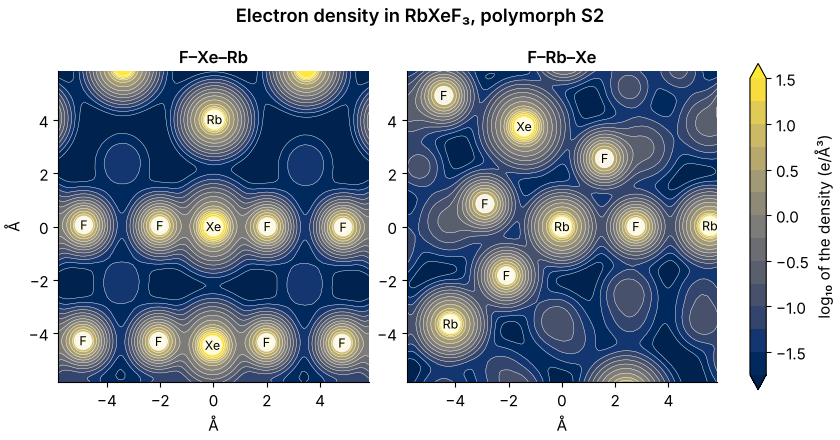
The density of all electrons in planes through F–Xe–Rb and F–Rb–Xe, with contours a quarter of a decade apart. Atoms within 0.35 Å of a plane are labelled.

The electron localisation function, ELF, is near 1 where electrons pair, 0.5 in a uniform gas, and near 0 between closed shells. It was found from the smooth valence orbitals on a grid of 24×42×96 points, so it is only qualitative near a nucleus, and means nothing inside the cores. These are its values along the same lines.

| Share | Xe–F | Rb–F | Rb–Rb | Rb–Xe |
| --- | --- | --- | --- | --- |
| 0.25 | 0.31 | 0.89 | 0.87 | 0.84 |
| 0.30 | 0.42 | 0.88 | 0.76 | 0.71 |
| 0.35 | 0.51 | 0.83 | 0.47 | 0.37 |
| 0.40 | 0.55 | 0.62 | 0.11 | 0.05 |
| 0.45 | 0.54 | 0.24 | 0.01 | 0.01 |
| 0.50 | 0.51 | 0.06 | 0.01 | 0.02 |
| 0.55 | 0.51 | 0.04 | 0.02 | 0.26 |
| 0.60 | 0.58 | 0.16 | 0.12 | 0.75 |
| 0.65 | 0.69 | 0.46 | 0.49 | 0.90 |
| 0.70 | 0.75 | 0.70 | 0.76 | 0.94 |
| 0.75 | 0.75 | 0.81 | 0.87 | 0.96 |

| Pair | Mean ELF where the density is least |
| --- | --- |
| Xe–F | 0.50 |
| Rb–F | 0.03 |
| Rb–Rb | 0.01 |
| Rb–Xe | 0.01 |

Its maxima above 0.6 that lie over 0.45 Å from every nucleus mark bonding pairs, lone pairs, or the closed outer shell of an anion or a cation. One this close to a heavy atom can lie inside its core. In a void with almost no density the function is unreliable. Those over 0.5 Å beyond the nearest atom's covalent radius aren't listed. This is the highest beside each site.

| Nearest site | ELF | Fractional position | Distance (Å) | Next nearest | Its distance (Å) |
| --- | --- | --- | --- | --- | --- |
| Xe2 | 0.96 | 0.000 0.000 0.656 | 0.99 | F2 | 2.20 |
| Xe1 | 0.96 | 0.458 0.500 0.510 | 0.92 | F1 | 2.22 |
| Rb2 | 0.90 | 0.500 0.000 0.906 | 0.79 | F3 | 2.61 |
| Rb1 | 0.90 | 0.000 0.000 0.115 | 0.83 | F3 | 2.60 |
| F2 | 0.87 | 0.500 0.810 0.323 | 0.55 | Xe2 | 2.23 |
| F1 | 0.86 | 0.542 0.810 0.604 | 0.55 | Xe1 | 2.20 |
| F3 | 0.84 | 0.458 0.690 0.083 | 0.55 | Rb2 | 2.31 |

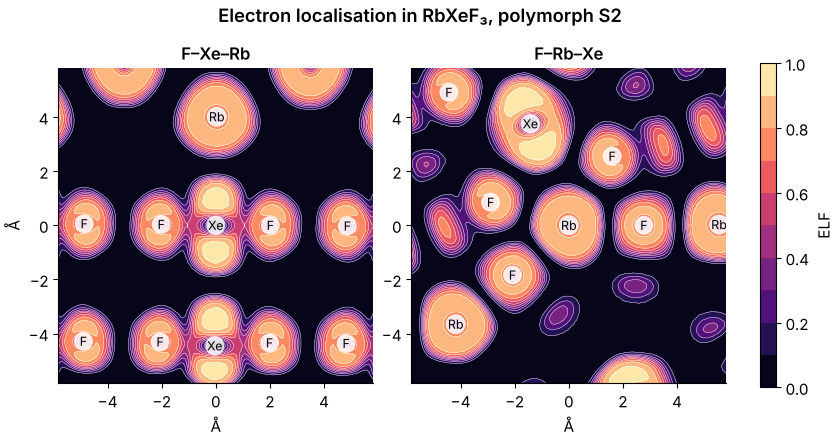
The electron localisation function of the valence electrons in planes through F–Xe–Rb and F–Rb–Xe. Atoms within 0.35 Å of a plane are labelled, and values inside their cores mean nothing. Any specks or ragged edges where the density is low are numerical noise.

VASP averages an electron's electrostatic energy in the smooth density over a small sphere round each nucleus. Between atoms of one element, a lower energy tends to bind the core electrons more tightly. It isn't a core level, which also feels exchange and correlation, and the true shape of the atom's own shells inside its sphere. So calculated core levels can split by more or less. These are VASP's values in eV, with the atoms in order of atomic number.

```
 average (electrostatic) potential at core
       1-122.2614       2-122.2615       3-118.2778       4-122.2615       5-122.2615
       6-118.2778       7-122.2614       8-122.2615       9-122.2614      10-118.2778
      11-118.2778      12-122.2614      13 -58.3190      14 -57.8281      15 -57.8281
      16 -58.3190      17 -63.2771      18 -63.3353      19 -63.3353      20 -63.2771
```

| Site | Energy at the core (eV) | Below the element's mean (eV) | Madelung potential of the Bader charges (V) | Of the nominal charges (V) |
| --- | --- | --- | --- | --- |
| Rb1 | -58.319 | +0.25 | -8.30 | -10.11 |
| Rb2 | -57.828 | -0.25 | -8.05 | -9.27 |
| Xe1 | -63.277 | -0.03 | -11.01 | -17.95 |
| Xe2 | -63.335 | +0.03 | -10.17 | -16.49 |
| F1 | -122.261 | +1.33 | +5.92 | +9.71 |
| F2 | -122.261 | +1.33 | +6.07 | +9.75 |
| F3 | -118.278 | -2.66 | +7.21 | +8.22 |

The Madelung potentials are Ewald sums over point charges at the other nuclei. A higher one binds electrons more tightly, but it leaves out the atom's own charge and the shapes of its neighbours, so it need not follow small shifts. Their energy, E = ½ Σ qV, is -3.37 eV per atom with the Bader charges and -7.18 with the nominal ones.
